# Absorption with the atoms in motion: ZnSb12O19, polymorph S1

The nominal charges in ZnSb12O19 are Zn +2, Sb +3 and O -2.

## Absorption with the atoms in motion, of ZnSb12O19 in polymorph S1

Structure: S1 (P1), 64 atoms; these results are for that ordering alone

Displacing a supercell's atoms lets light drive transitions that the static crystal forbids, by momentum or by symmetry, and it shifts and smears the allowed ones. So the independent-particle spectrum of the main supercell of 128 atoms, from the calculation of the gap against temperature, is compared at rest and as displaced for 300 K. Each is VASP's, in r²SCAN+rVV10 at the held density, on a 2×2×2 mesh of 4 distinct wave vectors, with Gaussians of 0.1 eV. It is used up to 6.95 eV, within which the empty bands cover every transition. The density comes from one wave vector and the mesh need not have the crystal's symmetry, so directions that should be alike can differ a little.

### At rest

The least gap on the mesh is 2.9477 eV. VASP printed these diagonal components:

```
  frequency dependent IMAGINARY DIELECTRIC FUNCTION (independent particle, no local field effects) density-density
     E(ev)      X         Y         Z
    2.000000    0.000000    0.000000    0.000000
    2.100000    0.000000    0.000000    0.000000
    2.200000    0.000000    0.000000    0.000000
    2.300000    0.000000    0.000000    0.000000
    2.400000    0.000000    0.000000    0.000000
    2.500000    0.000000    0.000000    0.000000
    2.600000    0.000001    0.000000    0.000000
    2.700000    0.000237    0.000011    0.000055
    2.800000    0.013099    0.001068    0.003035
    2.900000    0.121386    0.029489    0.031131
    3.000000    0.324946    0.217229    0.128120
    3.100000    0.504490    0.470512    0.308428
    3.200000    0.718353    0.692894    0.581152
    3.300000    1.005470    1.187999    0.948556
    3.400000    1.276232    1.627198    1.115266
    3.500000    1.377838    2.045226    1.344582
    3.600000    1.648060    2.622870    1.902466
    3.700000    1.771720    3.011017    2.379595
    3.800000    2.315649    3.374737    2.886595
    3.900000    2.708344    3.843780    3.044816
    4.000000    2.973265    4.131705    3.218835
    4.100000    3.329340    4.328830    3.461249
    4.200000    4.006399    4.225076    3.583786
    4.300000    4.775634    4.436316    3.820017
    4.400000    5.349894    4.757426    4.142154
    4.500000    5.780416    4.910344    4.440509
    4.600000    6.330227    5.566283    4.714451
    4.700000    6.973941    5.827354    5.008178
    4.800000    6.699293    5.906111    5.145466
    4.900000    6.546494    5.539463    5.222399
    5.000000    6.727081    5.400629    5.359723
    5.100000    6.497356    5.801925    5.416111
    5.200000    6.413613    5.747399    5.512943
    5.300000    6.555066    5.621841    5.726367
    5.400000    6.415832    5.496031    5.663224
    5.500000    6.088154    5.441384    5.559874
    5.600000    6.082036    5.629695    5.349494
    5.700000    6.085022    5.764523    5.428748
    5.800000    6.008383    5.517818    5.609101
    5.900000    5.831760    5.351591    5.470487
    6.000000    5.931163    5.253781    5.608494
    6.100000    6.133842    5.170331    5.657402
    6.200000    5.902061    5.221039    5.634005
    6.300000    5.544968    5.295136    5.605647
    6.400000    5.488269    5.092150    5.576821
    6.500000    5.571211    4.911013    5.326098
    6.600000    5.376311    4.716832    5.218455
    6.700000    5.154096    4.731018    5.097564
    6.800000    4.992452    4.870397    4.952368
    6.900000    4.897755    4.926906    4.717161
```

### At 300 K, pattern 1, forward

The least gap on the mesh is 2.6952 eV. VASP printed these diagonal components:

```
  frequency dependent IMAGINARY DIELECTRIC FUNCTION (independent particle, no local field effects) density-density
     E(ev)      X         Y         Z
    2.000000    0.000000    0.000000    0.000000
    2.100000    0.000000    0.000000    0.000000
    2.200000    0.000000    0.000000    0.000000
    2.300000    0.000000    0.000000    0.000000
    2.400000    0.000003    0.000002    0.000002
    2.500000    0.000468    0.000398    0.000314
    2.600000    0.011200    0.012608    0.008502
    2.700000    0.048802    0.084966    0.043341
    2.800000    0.124890    0.217643    0.076963
    2.900000    0.444370    0.385122    0.169543
    3.000000    0.717658    0.697013    0.375207
    3.100000    0.862312    0.951395    0.632534
    3.200000    1.003616    1.265678    0.912461
    3.300000    1.210999    1.660289    1.170452
    3.400000    1.396571    2.092930    1.581469
    3.500000    1.563501    2.486012    1.887306
    3.600000    2.059871    3.166084    2.522023
    3.700000    2.447219    3.511602    2.865361
    3.800000    2.740003    3.558875    3.030364
    3.900000    3.134272    3.794118    3.306406
    4.000000    3.760668    4.136448    3.479158
    4.100000    4.353407    4.488454    3.665643
    4.200000    5.030468    4.800005    3.888358
    4.300000    5.410243    4.962410    4.212108
    4.400000    5.541202    4.900464    4.498017
    4.500000    5.854640    4.889781    4.626736
    4.600000    6.129743    5.168808    4.901000
    4.700000    6.541190    5.480747    5.003793
    4.800000    6.490684    5.833938    5.126641
    4.900000    6.347726    5.924108    5.122756
    5.000000    6.474706    5.873279    5.139903
    5.100000    6.350225    5.753038    5.147608
    5.200000    6.270701    5.499324    5.162211
    5.300000    6.364464    5.506031    5.134896
    5.400000    6.357910    5.460750    5.170077
    5.500000    6.152951    5.338192    5.201818
    5.600000    5.929649    5.393966    5.257626
    5.700000    6.003269    5.425364    5.397257
    5.800000    5.935732    5.460493    5.432071
    5.900000    5.659186    5.501123    5.522937
    6.000000    5.613618    5.494698    5.551459
    6.100000    5.697736    5.429454    5.540095
    6.200000    5.737823    5.348128    5.661816
    6.300000    5.717517    5.215082    5.629307
    6.400000    5.476802    5.157697    5.406350
    6.500000    5.310652    5.143617    5.223159
    6.600000    5.179107    5.064114    5.207917
    6.700000    5.027790    4.989788    5.265348
    6.800000    4.923836    4.893589    5.159639
    6.900000    4.798356    4.810468    5.013449
```

### At 300 K, pattern 1, reversed

The least gap on the mesh is 2.5344 eV. VASP printed these diagonal components:

```
  frequency dependent IMAGINARY DIELECTRIC FUNCTION (independent particle, no local field effects) density-density
     E(ev)      X         Y         Z
    2.000000    0.000000    0.000000    0.000000
    2.100000    0.000000    0.000000    0.000000
    2.200000    0.000001    0.000000    0.000000
    2.300000    0.000240    0.000016    0.000155
    2.400000    0.011741    0.001620    0.007526
    2.500000    0.096363    0.031570    0.056401
    2.600000    0.225969    0.144088    0.095890
    2.700000    0.399724    0.278485    0.148993
    2.800000    0.497198    0.427876    0.275236
    2.900000    0.501321    0.724054    0.520438
    3.000000    0.621014    1.042837    0.778014
    3.100000    0.831846    1.360940    0.963008
    3.200000    1.128423    1.607045    1.170485
    3.300000    1.429042    1.992924    1.470905
    3.400000    1.731912    2.464503    1.823617
    3.500000    2.047699    2.823420    2.079884
    3.600000    2.388689    3.115024    2.454936
    3.700000    2.789947    3.299538    2.695340
    3.800000    3.008009    3.321700    2.935632
    3.900000    3.100204    3.492493    3.148857
    4.000000    3.477889    4.128120    3.503201
    4.100000    3.983308    4.633556    3.842997
    4.200000    4.481517    4.829328    4.000167
    4.300000    5.143424    5.098084    4.208281
    4.400000    5.577465    5.287875    4.378554
    4.500000    5.923791    5.445059    4.747709
    4.600000    6.227531    5.664251    5.318062
    4.700000    6.430581    5.922506    5.444569
    4.800000    6.580676    5.833551    5.538599
    4.900000    6.423939    5.689053    5.739241
    5.000000    6.194041    5.584606    5.661954
    5.100000    6.210522    5.700982    5.542135
    5.200000    6.220154    5.734388    5.527975
    5.300000    6.216287    5.626163    5.578563
    5.400000    6.248206    5.683259    5.728392
    5.500000    6.111175    5.858282    5.794263
    5.600000    6.111811    5.756463    5.745416
    5.700000    6.261193    5.665405    5.805892
    5.800000    6.201707    5.646943    5.644292
    5.900000    6.063733    5.431568    5.516922
    6.000000    6.175520    5.302321    5.496086
    6.100000    6.095799    5.148950    5.537208
    6.200000    5.837439    4.976229    5.600962
    6.300000    5.672347    4.923446    5.599134
    6.400000    5.740728    4.898866    5.375620
    6.500000    5.638230    4.961916    5.111824
    6.600000    5.584587    4.927496    4.942543
    6.700000    5.387723    4.848658    4.836312
    6.800000    5.287134    4.849459    4.716306
    6.900000    5.244804    4.724091    4.654638
```

### At 300 K, pattern 2, forward

The least gap on the mesh is 2.5072 eV. VASP printed these diagonal components:

```
  frequency dependent IMAGINARY DIELECTRIC FUNCTION (independent particle, no local field effects) density-density
     E(ev)      X         Y         Z
    2.000000    0.000000    0.000000    0.000000
    2.100000    0.000000    0.000000    0.000000
    2.200000    0.000001    0.000001    0.000001
    2.300000    0.000197    0.000136    0.000125
    2.400000    0.006455    0.003688    0.003441
    2.500000    0.036422    0.021697    0.017255
    2.600000    0.092698    0.089890    0.056393
    2.700000    0.231176    0.232206    0.180983
    2.800000    0.372100    0.275694    0.274873
    2.900000    0.498591    0.307315    0.441678
    3.000000    0.687214    0.529403    0.684931
    3.100000    0.869839    0.909634    0.926873
    3.200000    1.134059    1.233304    1.106723
    3.300000    1.420825    1.620861    1.327877
    3.400000    1.707363    2.210048    1.611598
    3.500000    1.924358    2.536041    1.932939
    3.600000    2.172659    2.796204    2.276760
    3.700000    2.702402    3.087722    2.533507
    3.800000    3.072835    3.478191    2.875715
    3.900000    3.330846    3.873536    3.176162
    4.000000    3.693315    4.224026    3.572732
    4.100000    4.133948    4.361533    4.007307
    4.200000    4.781939    4.691186    4.194441
    4.300000    5.333934    4.827703    4.202448
    4.400000    5.814027    4.982847    4.251899
    4.500000    6.106772    5.649441    4.377037
    4.600000    6.195339    5.787418    4.784507
    4.700000    6.413948    5.654300    4.935283
    4.800000    6.532327    5.696117    5.298929
    4.900000    6.512731    5.770946    5.447869
    5.000000    6.418772    5.790194    5.559498
    5.100000    6.299272    5.826845    5.658535
    5.200000    6.402493    5.742979    5.618186
    5.300000    6.344040    5.749112    5.616699
    5.400000    6.096413    5.736075    5.647167
    5.500000    6.088265    5.722053    5.736509
    5.600000    6.011391    5.635511    5.786489
    5.700000    6.045322    5.541478    5.689259
    5.800000    6.173445    5.558685    5.674911
    5.900000    6.134306    5.520819    5.755668
    6.000000    5.918257    5.344803    5.838719
    6.100000    5.779322    5.139389    5.673896
    6.200000    5.824433    5.137719    5.440685
    6.300000    5.743847    5.046005    5.422073
    6.400000    5.616124    4.882384    5.355782
    6.500000    5.474855    4.949502    5.246628
    6.600000    5.316235    4.860002    5.194044
    6.700000    5.192527    4.677008    5.130760
    6.800000    5.168700    4.797925    4.970263
    6.900000    5.079633    4.913292    4.879651
```

### At 300 K, pattern 2, reversed

The least gap on the mesh is 2.5979 eV. VASP printed these diagonal components:

```
  frequency dependent IMAGINARY DIELECTRIC FUNCTION (independent particle, no local field effects) density-density
     E(ev)      X         Y         Z
    2.000000    0.000000    0.000000    0.000000
    2.100000    0.000000    0.000000    0.000000
    2.200000    0.000000    0.000000    0.000000
    2.300000    0.000001    0.000001    0.000001
    2.400000    0.000149    0.000229    0.000137
    2.500000    0.003714    0.006964    0.003957
    2.600000    0.021282    0.038880    0.019962
    2.700000    0.125919    0.132746    0.061240
    2.800000    0.326867    0.310990    0.190581
    2.900000    0.491725    0.496346    0.328875
    3.000000    0.817220    0.732403    0.511386
    3.100000    0.936588    0.997726    0.715184
    3.200000    0.987019    1.644996    1.005733
    3.300000    1.247698    2.166154    1.354900
    3.400000    1.633058    2.372766    1.635836
    3.500000    1.874063    2.676514    1.887419
    3.600000    2.227597    3.060673    2.323832
    3.700000    2.550581    3.442258    2.857962
    3.800000    2.758325    3.956936    3.136367
    3.900000    3.007711    4.267077    3.330242
    4.000000    3.426887    4.411770    3.510665
    4.100000    3.928620    4.714124    3.753990
    4.200000    4.632715    4.959544    3.947325
    4.300000    5.291914    4.808684    4.344319
    4.400000    6.021791    4.969603    4.708322
    4.500000    6.201270    5.247359    4.895289
    4.600000    6.029719    5.469210    5.059958
    4.700000    6.210831    5.539257    5.223687
    4.800000    6.469399    5.521427    5.195216
    4.900000    6.675345    5.497765    5.166096
    5.000000    6.676789    5.296262    5.253360
    5.100000    6.702609    5.363202    5.518880
    5.200000    6.751246    5.690225    5.571108
    5.300000    6.775591    5.950110    5.540676
    5.400000    6.464750    5.571799    5.631315
    5.500000    6.177616    5.446924    5.604295
    5.600000    5.972271    5.682725    5.611086
    5.700000    5.916630    5.814670    5.647980
    5.800000    5.926467    5.749547    5.721367
    5.900000    5.898787    5.582458    5.546417
    6.000000    5.814809    5.360247    5.495159
    6.100000    5.704703    5.379256    5.499705
    6.200000    5.685139    5.342230    5.389763
    6.300000    5.553586    5.331799    5.476647
    6.400000    5.442531    5.315856    5.436648
    6.500000    5.316173    5.116162    5.323062
    6.600000    5.236154    4.900772    5.195863
    6.700000    5.138260    4.811000    5.014500
    6.800000    5.079546    4.721392    4.924665
    6.900000    5.043164    4.691000    4.901371
```

### The onset and the weight

VASP's data file has the same curves more finely. Averaged over the three directions, over steps of 0.02 eV, and over each pair of arrangements, they are:

```
E (eV), at rest, pattern 1, pattern 2
2.30 0.0000 0.0001 0.0001
2.32 0.0000 0.0002 0.0002
2.34 0.0000 0.0004 0.0004
2.36 0.0000 0.0009 0.0007
2.38 0.0000 0.0019 0.0014
2.40 0.0000 0.0035 0.0024
2.42 0.0000 0.0062 0.0038
2.44 0.0000 0.0102 0.0058
2.46 0.0000 0.0157 0.0082
2.48 0.0000 0.0227 0.0113
2.50 0.0000 0.0310 0.0151
2.52 0.0000 0.0403 0.0196
2.54 0.0000 0.0502 0.0253
2.56 0.0000 0.0605 0.0324
2.58 0.0000 0.0714 0.0416
2.60 0.0000 0.0831 0.0534
2.62 0.0000 0.0964 0.0681
2.64 0.0000 0.1115 0.0863
2.66 0.0000 0.1287 0.1080
2.68 0.0000 0.1475 0.1331
2.70 0.0001 0.1674 0.1608
2.72 0.0003 0.1875 0.1899
2.74 0.0007 0.2073 0.2188
2.76 0.0015 0.2270 0.2458
2.78 0.0030 0.2475 0.2701
2.80 0.0058 0.2702 0.2918
2.82 0.0105 0.2968 0.3122
2.84 0.0177 0.3287 0.3338
2.86 0.0282 0.3665 0.3592
2.88 0.0424 0.4099 0.3903
2.90 0.0610 0.4576 0.4278
2.92 0.0841 0.5080 0.4709
2.94 0.1121 0.5592 0.5177
2.96 0.1450 0.6096 0.5661
2.98 0.1825 0.6583 0.6140
3.00 0.2236 0.7052 0.6603
3.02 0.2666 0.7507 0.7050
3.04 0.3097 0.7955 0.7491
3.06 0.3511 0.8406 0.7942
3.08 0.3902 0.8866 0.8418
3.10 0.4278 0.9337 0.8929
3.12 0.4656 0.9818 0.9476
3.14 0.5062 1.0306 1.0051
3.16 0.5519 1.0799 1.0645
3.18 0.6044 1.1300 1.1246
3.20 0.6646 1.1814 1.1854
3.22 0.7325 1.2352 1.2473
3.24 0.8069 1.2924 1.3115
3.26 0.8862 1.3536 1.3789
3.28 0.9674 1.4194 1.4497
3.30 1.0470 1.4893 1.5231
3.32 1.1213 1.5625 1.5972
3.34 1.1878 1.6371 1.6697
3.36 1.2455 1.7111 1.7386
3.38 1.2952 1.7820 1.8025
3.40 1.3394 1.8482 1.8615
3.42 1.3810 1.9092 1.9168
3.44 1.4234 1.9663 1.9703
3.46 1.4699 2.0224 2.0240
3.48 1.5243 2.0818 2.0799
3.50 1.5901 2.1487 2.1388
3.52 1.6693 2.2261 2.2010
3.54 1.7613 2.3150 2.2662
3.56 1.8614 2.4133 2.3341
3.58 1.9626 2.5163 2.4042
3.60 2.0570 2.6172 2.4764
3.62 2.1392 2.7094 2.5508
3.64 2.2083 2.7877 2.6273
3.66 2.2679 2.8500 2.7053
3.68 2.3253 2.8976 2.7840
3.70 2.3882 2.9345 2.8623
3.72 2.4624 2.9656 2.9390
3.74 2.5499 2.9956 3.0130
3.76 2.6489 3.0274 3.0836
3.78 2.7540 3.0620 3.1502
3.80 2.8585 3.0992 3.2128
3.82 2.9554 3.1383 3.2720
3.84 3.0390 3.1792 3.3286
3.86 3.1065 3.2233 3.3842
3.88 3.1583 3.2727 3.4402
3.90 3.1987 3.3300 3.4977
3.92 3.2343 3.3972 3.5576
3.94 3.2725 3.4746 3.6193
3.96 3.3191 3.5610 3.6821
3.98 3.3761 3.6532 3.7447
4.00 3.4415 3.7475 3.8066
4.02 3.5095 3.8402 3.8684
4.04 3.5736 3.9287 3.9318
4.06 3.6284 4.0115 3.9991
4.08 3.6720 4.0886 4.0718
4.10 3.7062 4.1610 4.1502
4.12 3.7368 4.2303 4.2324
4.14 3.7708 4.2981 4.3153
4.16 3.8144 4.3660 4.3950
4.18 3.8706 4.4349 4.4685
4.20 3.9390 4.5050 4.5340
4.22 4.0161 4.5760 4.5922
4.24 4.0974 4.6467 4.6450
4.26 4.1798 4.7153 4.6957
4.28 4.2618 4.7800 4.7472
4.30 4.3441 4.8386 4.8018
4.32 4.4278 4.8897 4.8605
4.34 4.5129 4.9329 4.9232
4.36 4.5973 4.9691 4.9891
4.38 4.6772 5.0007 5.0568
4.40 4.7492 5.0307 5.1247
4.42 4.8118 5.0626 5.1911
4.44 4.8668 5.0990 5.2545
4.46 4.9196 5.1419 5.3134
4.48 4.9769 5.1918 5.3663
4.50 5.0446 5.2483 5.4124
4.52 5.1258 5.3099 5.4515
4.54 5.2199 5.3748 5.4840
4.56 5.3230 5.4407 5.5109
4.58 5.4303 5.5057 5.5338
4.60 5.5367 5.5680 5.5543
4.62 5.6380 5.6262 5.5742
4.64 5.7311 5.6793 5.5946
4.66 5.8135 5.7266 5.6161
4.68 5.8824 5.7680 5.6390
4.70 5.9353 5.8035 5.6629
4.72 5.9698 5.8335 5.6876
4.74 5.9842 5.8580 5.7126
4.76 5.9782 5.8774 5.7376
4.78 5.9541 5.8916 5.7621
4.80 5.9166 5.9003 5.7854
4.82 5.8726 5.9036 5.8063
4.84 5.8303 5.9018 5.8236
4.86 5.7968 5.8955 5.8360
4.88 5.7764 5.8860 5.8431
4.90 5.7702 5.8744 5.8448
4.92 5.7756 5.8622 5.8423
4.94 5.7879 5.8503 5.8375
4.96 5.8026 5.8393 5.8328
4.98 5.8165 5.8297 5.8307
5.00 5.8291 5.8215 5.8328
5.02 5.8416 5.8144 5.8398
5.04 5.8559 5.8079 5.8509
5.06 5.8725 5.8011 5.8649
5.08 5.8899 5.7932 5.8800
5.10 5.9047 5.7840 5.8948
5.12 5.9132 5.7737 5.9088
5.14 5.9133 5.7629 5.9220
5.16 5.9066 5.7525 5.9350
5.18 5.8974 5.7433 5.9485
5.20 5.8919 5.7359 5.9627
5.22 5.8948 5.7308 5.9770
5.24 5.9079 5.7283 5.9898
5.26 5.9284 5.7287 5.9988
5.28 5.9505 5.7320 6.0014
5.30 5.9670 5.7379 5.9954
5.32 5.9718 5.7456 5.9800
5.34 5.9616 5.7542 5.9555
5.36 5.9367 5.7626 5.9246
5.38 5.9006 5.7697 5.8907
5.40 5.8583 5.7746 5.8583
5.42 5.8152 5.7763 5.8310
5.44 5.7755 5.7740 5.8113
5.46 5.7421 5.7674 5.7999
5.48 5.7160 5.7566 5.7956
5.50 5.6969 5.7427 5.7961
5.52 5.6840 5.7276 5.7982
5.54 5.6768 5.7136 5.7992
5.56 5.6751 5.7034 5.7971
5.58 5.6786 5.6984 5.7914
5.60 5.6873 5.6995 5.7832
5.62 5.7005 5.7064 5.7748
5.64 5.7165 5.7179 5.7686
5.66 5.7332 5.7321 5.7666
5.68 5.7481 5.7469 5.7694
5.70 5.7590 5.7594 5.7760
5.72 5.7642 5.7671 5.7845
5.74 5.7624 5.7675 5.7926
5.76 5.7531 5.7594 5.7986
5.78 5.7359 5.7429 5.8013
5.80 5.7114 5.7200 5.8005
5.82 5.6803 5.6938 5.7960
5.84 5.6449 5.6680 5.7876
5.86 5.6087 5.6454 5.7754
5.88 5.5761 5.6280 5.7592
5.90 5.5521 5.6162 5.7396
5.92 5.5399 5.6096 5.7174
5.94 5.5408 5.6067 5.6941
5.96 5.5533 5.6060 5.6711
5.98 5.5738 5.6060 5.6492
6.00 5.5978 5.6055 5.6287
6.02 5.6207 5.6035 5.6090
6.04 5.6393 5.5995 5.5894
6.06 5.6514 5.5933 5.5694
6.08 5.6560 5.5849 5.5492
6.10 5.6535 5.5748 5.5295
6.12 5.6449 5.5639 5.5116
6.14 5.6322 5.5531 5.4964
6.16 5.6174 5.5432 5.4847
6.18 5.6018 5.5346 5.4762
6.20 5.5856 5.5271 5.4700
6.22 5.5683 5.5193 5.4648
6.24 5.5490 5.5097 5.4589
6.26 5.5276 5.4967 5.4513
6.28 5.5048 5.4798 5.4413
6.30 5.4820 5.4593 5.4289
6.32 5.4603 5.4364 5.4142
6.34 5.4403 5.4124 5.3979
6.36 5.4218 5.3887 5.3802
6.38 5.4039 5.3655 5.3614
6.40 5.3857 5.3427 5.3415
6.42 5.3663 5.3197 5.3209
6.44 5.3454 5.2966 5.2998
6.46 5.3224 5.2736 5.2788
6.48 5.2971 5.2517 5.2581
6.50 5.2693 5.2317 5.2377
6.52 5.2389 5.2139 5.2170
6.54 5.2062 5.1979 5.1950
6.56 5.1718 5.1828 5.1711
6.58 5.1373 5.1674 5.1449
6.60 5.1041 5.1509 5.1171
6.62 5.0738 5.1330 5.0888
6.64 5.0476 5.1142 5.0614
6.66 5.0258 5.0952 5.0359
6.68 5.0083 5.0767 5.0134
6.70 4.9944 5.0593 4.9942
6.72 4.9832 5.0428 4.9784
6.74 4.9734 5.0265 4.9657
6.76 4.9635 5.0096 4.9559
6.78 4.9522 4.9914 4.9488
6.80 4.9382 4.9716 4.9438
6.82 4.9213 4.9505 4.9404
6.84 4.9021 4.9292 4.9375
6.86 4.8821 4.9088 4.9336
6.88 4.8633 4.8903 4.9275
6.90 4.8475 4.8745 4.9178
6.92 4.8356 4.8610 4.9038
```

Each is summed from zero, a row standing for 0.01 eV on either side, and the table gives the photon energy by which the area reaches each value. Areas are used since the mesh leaves spikes in the curve itself.

| Area under ε₂ from zero (eV) | Reached at rest by (eV) | At 300 K, pattern 1 (eV) | At 300 K, pattern 2 (eV) | Shift (meV) |
| --- | --- | --- | --- | --- |
| 0.01 | 2.968 | 2.631 | 2.672 | −316 ± 21 |
| 0.03 | 3.050 | 2.755 | 2.775 | −285 ± 10 |
| 0.1 | 3.196 | 2.946 | 2.957 | −245 ± 5 |
| 0.3 | 3.394 | 3.181 | 3.194 | −207 ± 6 |
| 1 | 3.757 | 3.577 | 3.583 | −177 ± 3 |
| 3 | 4.321 | 4.168 | 4.167 | −153 ± 1 |

The area in each window, in eV, shows how the motion changes the absorption there.

| Window (eV) | At rest | At 300 K |
| --- | --- | --- |
| 2.0 to 2.5 | 0.0000 | 0.0012 ± 0.0004 |
| 2.5 to 3.0 | 0.0161 | 0.1293 ± 0.0038 |
| 3.0 to 3.5 | 0.4375 | 0.6863 ± 0.0007 |
| 3.5 to 4.0 | 1.3018 | 1.4970 ± 0.0051 |
| 4.0 to 4.5 | 2.0981 | 2.3137 ± 0.0090 |
| 4.5 to 5.0 | 2.8621 | 2.8597 ± 0.0111 |
| 5.0 to 5.5 | 2.9395 | 2.9172 ± 0.0354 |
| 5.5 to 6.0 | 2.8341 | 2.8642 ± 0.0179 |
| 6.0 to 6.5 | 2.7562 | 2.7267 ± 0.0063 |

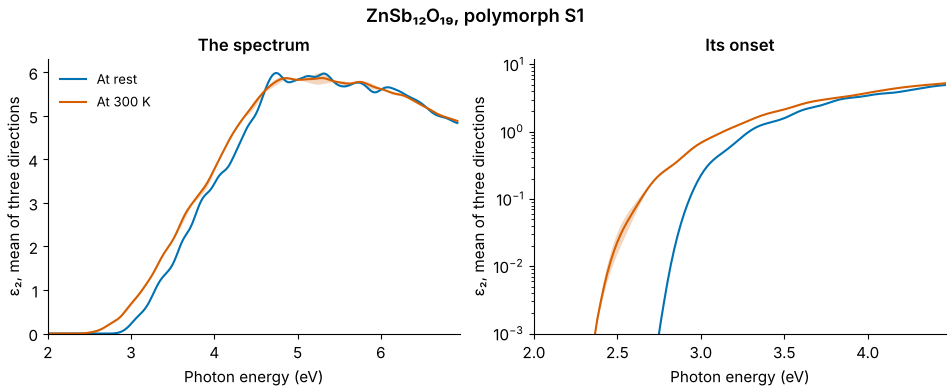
The imaginary part of the permittivity in a supercell of 128 atoms, at rest and displaced as at 300 K, on a linear and a logarithmic scale. The shading spans the two pairs of arrangements. Both curves have the same Gaussian smearing of 0.1 eV.

### Limits

The mesh's least gap at rest is 2.95 eV, against 2.91 eV at the wave vectors where the gap's shift is followed. A mesh this coarse can leave false peaks in either curve, and no finer one was tried.

The smallest areas can follow the smearing's tail and each arrangement's outermost levels, whose least gaps on the mesh are 2.70, 2.53, 2.51 and 2.60 eV. Those depend on the supercell's size, so these shifts aren't the gap's.

Electrons and holes don't interact, the gap is that of r²SCAN+rVV10, and spin–orbit coupling, thermal expansion and polar waves longer than the supercell are left out.

The bars are half the difference between two pairs of arrangements, and at least one in the last digit. They cover sampling alone, and two pairs can agree by chance.

The displacements are those of PET-MAD's harmonic phonons, and DFT's restoring work on them is 1.03 times the harmonic one.

### Wall time and hardware

VASP, r²SCAN+rVV10, self-consistent density and optical spectrum of a supercell of 128 atoms: a median of 129 min of wall time each (90 to 151 over 5 runs, to the nearest minute), on 60 virtual x86-64 CPUs of shared hosts, with one rank on each or on every other one
